# The orderings of BaSrHgPbO4 on framework F1

The nominal charges in BaSrHgPbO4 are Ba +2, Sr +2, Hg +2, Pb +2 and O -2. This lists ways in which its elements can be arranged on one framework, each relaxed, atoms and cell together. These energies come from a learned interatomic potential, not from DFT, and are for static structures at zero pressure.

Framework F1 was taken from state S1. In its cell of 32 atoms, Sr, Ba, Hg and Pb share sites, which gives 63063000 arrangements. With the shared sites taken as alike it has space group C2/m, and 8 symmetry operations map the cell on itself. 2206 distinct ones were relaxed. A lattice cluster expansion proposed most of them, by importance sampling, but every energy is the potential's own. In 11 the atoms left the framework as they relaxed.

The mean cell, in Å and degrees: a 8.182, b 8.387, c 9.922, α 65.5, β 103.1, γ 107.1
Its other atoms, in fractional coordinates:
O 0.662 0.701 0.053
O 0.641 0.125 0.746
O 0.069 0.040 0.949
O 0.251 0.773 0.865
O 0.412 0.457 0.808
O 0.387 0.876 0.503
O 0.831 0.781 0.698
O 0.003 0.511 0.616
O 0.161 0.206 0.559
O 0.148 0.619 0.249
O 0.582 0.540 0.449
O 0.745 0.257 0.368
O 0.916 0.950 0.304
O 0.896 0.379 0.001
O 0.329 0.299 0.203
O 0.507 0.024 0.121
The shared sites:
1 0.329 0.081 0.851
2 0.470 0.219 0.470
3 0.406 0.658 0.153
4 0.532 0.783 0.778
5 0.093 0.836 0.601
6 0.213 0.962 0.221
7 0.154 0.404 0.904
8 0.279 0.526 0.532
9 0.840 0.595 0.345
10 0.965 0.712 0.971
11 0.906 0.159 0.651
12 0.033 0.279 0.281
13 0.585 0.335 0.101
14 0.721 0.471 0.718
15 0.658 0.907 0.405
16 0.777 0.034 0.027

Each line gives the elements on the shared sites in that order, the space group before relaxing if it isn't P1, the number of arrangements that symmetry makes the same as this one, the relaxed volume in Å³/atom, and the energy in meV per atom above the lowest state of BaSrHgPbO4 that the search found. These are the 100 lowest of the 2206, in no order.

Pb Sr Hg Sr Pb Sr Hg Ba Pb Ba Hg Ba Pb Sr Hg Ba, ×8, 19.28, +19.8
Pb Pb Hg Ba Pb Sr Hg Sr Ba Sr Hg Sr Pb Ba Hg Ba, ×8, 19.18, +24.2
Sr Ba Hg Sr Pb Pb Hg Ba Ba Ba Hg Sr Pb Pb Hg Sr, ×8, 18.72, +20.6
Pb Ba Hg Sr Pb Pb Hg Sr Ba Ba Hg Ba Pb Sr Hg Sr, ×8, 18.92, +24.0
Pb Sr Hg Sr Ba Ba Hg Sr Pb Ba Hg Sr Pb Pb Hg Ba, ×8, 19.07, +19.8
Pb Ba Hg Ba Pb Sr Hg Sr Pb Ba Hg Ba Pb Sr Hg Sr, ×4, 19.21, +11.5
Pb Ba Hg Sr Pb Pb Hg Sr Pb Sr Hg Sr Ba Ba Hg Ba, ×8, 18.96, +24.4
Ba Pb Hg Sr Pb Ba Hg Sr Pb Ba Hg Sr Pb Ba Hg Sr, ×8, 18.94, +16.9
Pb Ba Hg Sr Pb Sr Hg Sr Ba Pb Hg Ba Pb Ba Hg Sr, ×8, 19.06, +17.2
Ba Sr Hg Ba Pb Pb Hg Sr Ba Sr Hg Sr Pb Pb Hg Ba, ×8, 18.75, +25.6
Pb Sr Hg Sr Pb Ba Hg Ba Pb Sr Hg Ba Pb Ba Hg Sr, ×8, 19.25, +13.6
Pb Ba Hg Sr Pb Ba Hg Sr Pb Ba Hg Ba Pb Sr Hg Sr, ×8, 19.22, +7.0
Pb Pb Hg Ba Ba Ba Hg Sr Pb Sr Hg Sr Pb Ba Hg Sr, ×8, 19.02, +21.8
Pb Ba Hg Ba Pb Sr Hg Sr Sr Pb Hg Ba Pb Ba Hg Sr, ×8, 18.91, +24.0
Pb Pb Hg Sr Ba Sr Hg Ba Pb Ba Hg Sr Ba Pb Hg Sr, ×8, 18.79, +23.8
Pb Ba Hg Sr Pb Sr Hg Ba Pb Sr Hg Ba Pb Sr Hg Ba, ×8, 19.32, +21.5
Pb Ba Hg Sr Ba Pb Hg Ba Pb Sr Hg Sr Pb Ba Hg Sr, ×8, 18.96, +22.6
Ba Pb Hg Sr Pb Pb Hg Sr Ba Sr Hg Ba Ba Pb Hg Sr, ×8, 18.99, +25.2
Pb Ba Hg Sr Pb Sr Hg Ba Pb Sr Hg Sr Pb Ba Hg Ba, ×8, 19.25, +14.2
Pb Pb Hg Ba Pb Sr Hg Sr Sr Ba Hg Ba Pb Ba Hg Sr, ×8, 19.01, +24.6
Pb Sr Hg Sr Pb Ba Hg Ba Pb Ba Hg Sr Ba Pb Hg Sr, ×8, 18.85, +22.7
Pb Ba Hg Sr Pb Ba Hg Sr Pb Ba Hg Sr Pb Ba Hg Sr, Cm, ×2, 19.17, 0.0
Ba Sr Hg Sr Pb Pb Hg Ba Ba Pb Hg Sr Ba Pb Hg Sr, ×8, 18.81, +25.7
Pb Pb Hg Sr Sr Sr Hg Ba Pb Pb Hg Ba Ba Ba Hg Sr, ×4, 18.72, +25.4
Ba Pb Hg Sr Pb Ba Hg Sr Sr Pb Hg Ba Pb Ba Hg Sr, ×8, 18.71, +14.2
Pb Ba Hg Sr Ba Sr Hg Sr Pb Ba Hg Ba Pb Pb Hg Sr, ×8, 19.08, +24.4
Pb Ba Hg Sr Ba Pb Hg Sr Pb Ba Hg Sr Ba Pb Hg Sr, ×2, 18.70, +11.7
Pb Ba Hg Ba Pb Sr Hg Sr Pb Pb Hg Ba Ba Sr Hg Sr, ×8, 19.05, +25.5
Pb Sr Hg Sr Ba Ba Hg Sr Pb Pb Hg Sr Ba Pb Hg Ba, ×8, 18.80, +24.9
Pb Sr Hg Sr Pb Ba Hg Sr Ba Pb Hg Sr Pb Ba Hg Ba, ×8, 18.93, +25.1
Sr Ba Hg Sr Pb Pb Hg Ba Ba Pb Hg Sr Ba Pb Hg Sr, ×8, 19.02, +22.8
Pb Ba Hg Ba Pb Sr Hg Sr Pb Sr Hg Sr Ba Pb Hg Ba, ×8, 19.05, +25.7
Pb Sr Hg Ba Pb Ba Hg Sr Pb Ba Hg Sr Pb Ba Hg Sr, ×8, 19.24, +8.7
Pb Pb Hg Sr Ba Pb Hg Sr Pb Sr Hg Sr Ba Ba Hg Ba, ×8, 18.78, +26.3
Pb Ba Hg Sr Pb Sr Hg Sr Ba Pb Hg Sr Pb Ba Hg Ba, ×8, 19.02, +23.5
Pb Sr Hg Sr Ba Pb Hg Ba Pb Sr Hg Sr Ba Pb Hg Ba, ×4, 18.70, +15.3
Ba Pb Hg Ba Pb Pb Hg Sr Ba Pb Hg Sr Sr Ba Hg Sr, ×8, 18.98, +25.2
Pb Ba Hg Ba Pb Pb Hg Ba Ba Sr Hg Sr Pb Sr Hg Sr, ×8, 19.09, +25.4
Ba Ba Hg Sr Pb Pb Hg Sr Pb Ba Hg Sr Ba Pb Hg Sr, ×8, 18.80, +23.7
Ba Sr Hg Sr Pb Pb Hg Ba Pb Ba Hg Sr Pb Ba Hg Sr, ×8, 19.03, +21.7
Pb Pb Hg Ba Ba Sr Hg Sr Sr Pb Hg Ba Pb Ba Hg Sr, ×8, 18.85, +25.5
Sr Ba Hg Ba Pb Pb Hg Sr Ba Pb Hg Sr Pb Ba Hg Sr, ×8, 18.86, +23.4
Pb Ba Hg Ba Pb Ba Hg Sr Pb Sr Hg Sr Pb Ba Hg Sr, ×8, 19.21, +6.9
Pb Ba Hg Sr Pb Ba Hg Sr Ba Ba Hg Sr Pb Pb Hg Sr, ×8, 18.95, +21.0
Pb Sr Hg Sr Pb Ba Hg Ba Pb Sr Hg Ba Pb Sr Hg Ba, ×8, 19.29, +19.8
Ba Pb Hg Ba Pb Ba Hg Sr Sr Pb Hg Sr Ba Pb Hg Sr, ×8, 18.99, +19.4
Sr Ba Hg Sr Pb Pb Hg Sr Pb Ba Hg Ba Pb Ba Hg Sr, ×8, 18.73, +24.0
Ba Pb Hg Sr Sr Pb Hg Sr Pb Pb Hg Sr Ba Ba Hg Ba, ×8, 18.96, +24.8
Pb Sr Hg Sr Pb Ba Hg Sr Pb Sr Hg Ba Pb Ba Hg Ba, ×8, 19.27, +13.9
Ba Ba Hg Sr Pb Ba Hg Sr Pb Sr Hg Sr Pb Pb Hg Ba, ×8, 19.02, +23.8
Ba Pb Hg Ba Pb Ba Hg Sr Pb Sr Hg Sr Pb Ba Hg Sr, ×8, 18.98, +20.6
Ba Pb Hg Ba Ba Pb Hg Sr Pb Ba Hg Sr Sr Pb Hg Sr, ×8, 19.09, +25.4
Ba Pb Hg Ba Sr Pb Hg Sr Sr Pb Hg Ba Ba Pb Hg Sr, ×8, 19.24, +13.8
Pb Sr Hg Sr Pb Sr Hg Ba Pb Ba Hg Ba Pb Ba Hg Sr, ×8, 19.23, +12.6
Pb Ba Hg Sr Ba Sr Hg Sr Pb Ba Hg Sr Pb Pb Hg Ba, ×8, 19.09, +18.7
Pb Ba Hg Sr Sr Pb Hg Sr Pb Ba Hg Sr Pb Ba Hg Ba, ×8, 18.80, +24.3
Pb Ba Hg Sr Pb Sr Hg Ba Pb Ba Hg Sr Pb Sr Hg Ba, ×4, 19.30, +16.7
Ba Pb Hg Sr Pb Sr Hg Sr Ba Pb Hg Ba Ba Pb Hg Sr, ×8, 18.89, +23.1
Pb Ba Hg Sr Pb Sr Hg Ba Pb Sr Hg Sr Ba Pb Hg Ba, ×8, 19.03, +23.1
Sr Pb Hg Ba Pb Ba Hg Sr Ba Pb Hg Ba Pb Sr Hg Sr, ×4, 18.70, +16.2
Sr Ba Hg Sr Pb Pb Hg Sr Sr Ba Hg Ba Pb Pb Hg Ba, ×8, 18.75, +25.9
Pb Ba Hg Sr Pb Pb Hg Sr Ba Ba Hg Sr Ba Pb Hg Sr, ×8, 18.78, +22.5
Pb Pb Hg Sr Pb Ba Hg Ba Pb Sr Hg Sr Ba Ba Hg Sr, ×8, 18.75, +23.0
Pb Sr Hg Ba Pb Sr Hg Ba Pb Ba Hg Sr Pb Ba Hg Sr, ×8, 19.30, +15.3
Pb Pb Hg Sr Ba Sr Hg Sr Pb Ba Hg Ba Pb Ba Hg Sr, ×8, 19.02, +19.6
Pb Pb Hg Sr Ba Sr Hg Sr Pb Pb Hg Ba Ba Ba Hg Sr, ×8, 18.71, +18.1
Ba Ba Hg Sr Pb Ba Hg Sr Pb Ba Hg Sr Pb Pb Hg Sr, ×8, 18.97, +17.4
Pb Ba Hg Sr Pb Ba Hg Ba Pb Sr Hg Ba Pb Sr Hg Sr, ×8, 19.28, +14.6
Ba Ba Hg Ba Pb Pb Hg Sr Sr Ba Hg Sr Pb Pb Hg Sr, ×8, 18.71, +18.6
Pb Pb Hg Sr Ba Ba Hg Sr Pb Pb Hg Ba Sr Sr Hg Ba, ×8, 18.75, +25.7
Pb Pb Hg Sr Ba Ba Hg Sr Pb Sr Hg Sr Pb Ba Hg Ba, ×8, 18.95, +24.0
Ba Ba Hg Sr Pb Pb Hg Ba Sr Sr Hg Sr Pb Pb Hg Ba, ×8, 18.74, +26.2
Ba Pb Hg Sr Pb Ba Hg Sr Pb Pb Hg Ba Sr Ba Hg Sr, ×8, 18.78, +25.9
Pb Sr Hg Sr Pb Ba Hg Ba Pb Ba Hg Ba Pb Sr Hg Sr, ×8, 19.23, +12.0
Ba Ba Hg Sr Pb Pb Hg Sr Ba Ba Hg Sr Pb Pb Hg Sr, ×2, 18.70, +12.7
Pb Ba Hg Ba Pb Sr Hg Sr Sr Ba Hg Sr Pb Pb Hg Ba, ×8, 18.86, +23.6
Ba Sr Hg Sr Pb Pb Hg Ba Ba Sr Hg Sr Pb Pb Hg Ba, ×4, 18.70, +22.1
Pb Sr Hg Sr Ba Sr Hg Ba Pb Ba Hg Sr Pb Pb Hg Ba, ×8, 19.08, +23.7
Pb Ba Hg Ba Pb Sr Hg Sr Pb Sr Hg Ba Pb Sr Hg Ba, ×8, 19.26, +18.8
Pb Ba Hg Sr Pb Pb Hg Sr Pb Ba Hg Sr Ba Ba Hg Sr, ×8, 18.96, +20.7
Pb Pb Hg Sr Ba Sr Hg Sr Pb Ba Hg Sr Pb Ba Hg Ba, ×8, 19.05, +22.1
Pb Ba Hg Sr Pb Sr Hg Sr Pb Ba Hg Ba Pb Ba Hg Sr, ×8, 19.20, +6.0
Ba Sr Hg Sr Ba Pb Hg Sr Pb Ba Hg Sr Pb Pb Hg Ba, ×8, 18.86, +23.2
Ba Pb Hg Sr Pb Ba Hg Sr Pb Sr Hg Sr Pb Ba Hg Ba, ×8, 18.97, +24.8
Ba Pb Hg Sr Pb Pb Hg Sr Sr Pb Hg Ba Ba Ba Hg Sr, ×8, 18.94, +25.0
Pb Pb Hg Ba Pb Ba Hg Sr Sr Ba Hg Sr Pb Ba Hg Sr, ×8, 19.01, +23.1
Ba Ba Hg Sr Pb Pb Hg Ba Pb Sr Hg Sr Ba Pb Hg Sr, ×8, 18.78, +26.0
Ba Pb Hg Sr Pb Ba Hg Sr Ba Pb Hg Ba Pb Sr Hg Sr, ×8, 18.69, +14.7
Pb Pb Hg Ba Ba Sr Hg Sr Pb Sr Hg Ba Pb Ba Hg Sr, ×8, 19.08, +23.9
Pb Ba Hg Sr Ba Pb Hg Sr Pb Ba Hg Sr Pb Sr Hg Ba, ×8, 18.92, +22.5
Pb Pb Hg Sr Ba Pb Hg Ba Ba Pb Hg Sr Sr Ba Hg Sr, ×8, 19.11, +18.0
Pb Pb Hg Sr Ba Sr Hg Sr Pb Pb Hg Sr Ba Ba Hg Ba, ×8, 18.73, +20.5
Ba Ba Hg Sr Pb Pb Hg Ba Pb Ba Hg Sr Pb Sr Hg Sr, ×8, 19.11, +19.0
Pb Ba Hg Sr Sr Sr Hg Ba Pb Ba Hg Sr Pb Pb Hg Ba, ×8, 18.97, +26.1
Ba Pb Hg Ba Pb Ba Hg Sr Sr Pb Hg Ba Pb Sr Hg Sr, ×4, 18.70, +16.2
Ba Sr Hg Sr Pb Sr Hg Ba Pb Ba Hg Ba Pb Pb Hg Sr, ×8, 19.06, +26.4
Pb Pb Hg Sr Ba Ba Hg Sr Pb Sr Hg Ba Pb Ba Hg Sr, ×8, 19.01, +25.1
Ba Sr Hg Sr Pb Ba Hg Sr Pb Pb Hg Sr Pb Ba Hg Ba, ×8, 18.98, +26.4
Ba Ba Hg Sr Pb Pb Hg Ba Pb Ba Hg Sr Sr Pb Hg Sr, ×8, 18.81, +24.6
Ba Sr Hg Sr Pb Pb Hg Ba Pb Ba Hg Sr Ba Pb Hg Sr, ×8, 18.78, +25.8

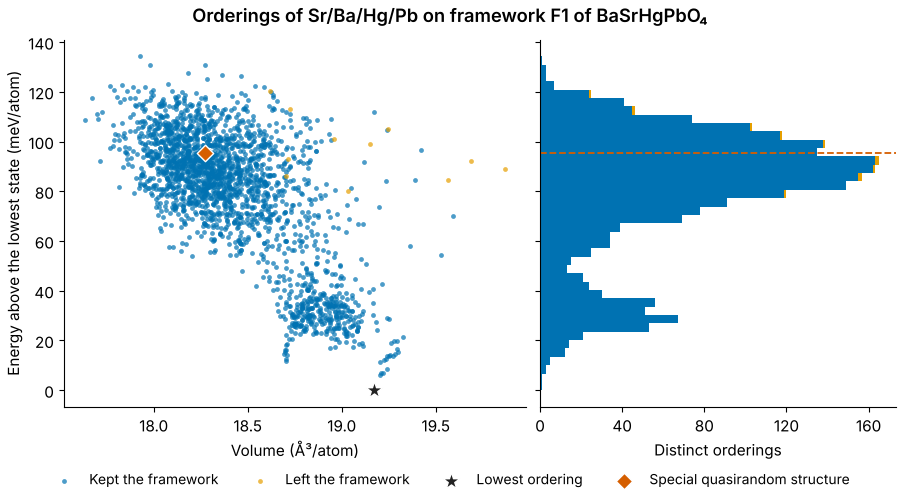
A sample of 2,206 orderings of Sr/Ba/Hg/Pb in the 32-atom cell of framework F1, weighted towards low energies, lies from 0.0 to +134.3 meV/atom once relaxed. The special quasirandom structure lies at +95.4. In 11 the atoms left the framework.
